# The vibrations of Ca2Sn5I2O6

The nominal charges in Ca2Sn5I2O6 are Ca +2, Sn +2, I -1 and O -2. These are the harmonic vibrations of its low states, in a learned interatomic potential.

## S1, at 0.0 meV/atom

Harmonic phonons, in a supercell of 60 atoms: the mean frequency is 7.11 THz and the highest 21.55 THz.
This small supercell only interpolates most wave vectors, so imaginary modes in it are weak evidence of instability. They came out at q = (0, 0.5, 0), 0.69i THz; q = (0, 0.5, 0.5), 0.47i THz; q = (0, 0, 0.5), 0.36i THz.
On the mesh, 0.1% of the modes came out below 0.3i THz. Imaginary modes count as real in what follows.
The zero-point energy is 44.1 meV/atom. The vibrational free energy is -10.3 meV/atom at 300 K and -303.0 at 900 K, with entropies of 3.86 and 6.96 k per atom.

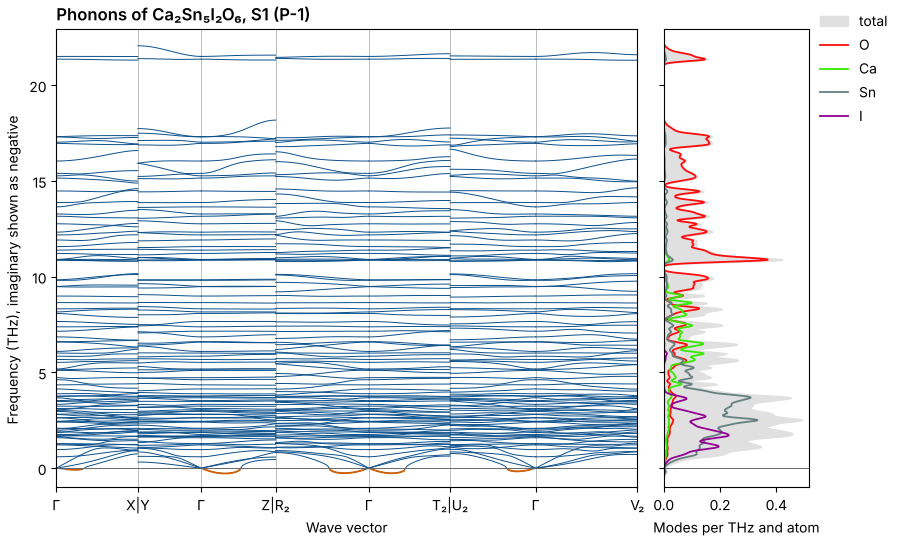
The phonon dispersion of S1, the lowest state, and its density of states by element, from finite displacements in a supercell of 240 atoms in the learned potential, with no splitting of longitudinal and transverse optical modes at Γ. A branch dips to 0.28i THz, but only where it is interpolated: at the wave vectors that the supercell holds, none is imaginary. The search's smaller supercell had given 0.69i THz at q = (0, 0.5, 0), which this one doesn't bear out. The top tenth of the frequency range, which ends near 22.1 THz, is 94% O by kinetic energy, and the lowest 15% of the modes are 47% I and 45% Sn.

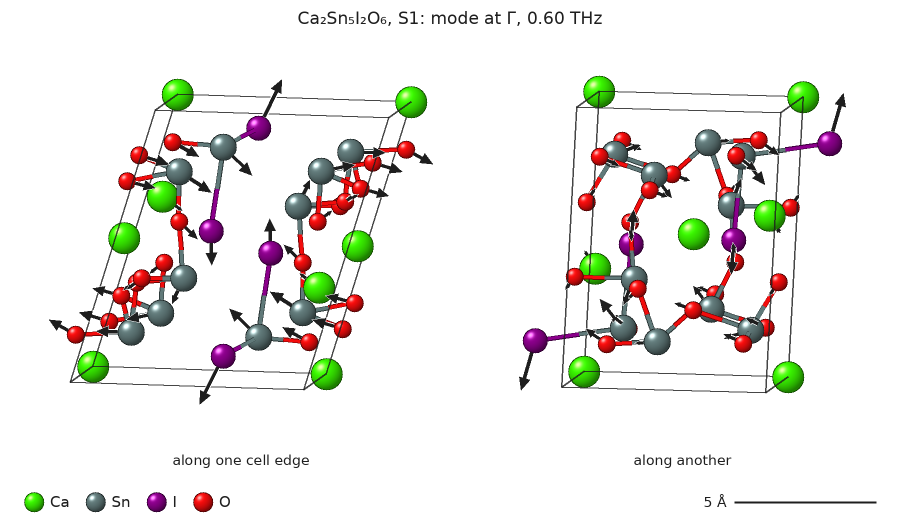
The lowest optical mode at Γ, in S1: 0.60 THz (20 cm⁻¹). By kinetic energy it is 50% Sn and 45% I. The arrows give the atoms' displacements, much enlarged and seen along two edges of the cell. Those under 15% of the largest are left out.

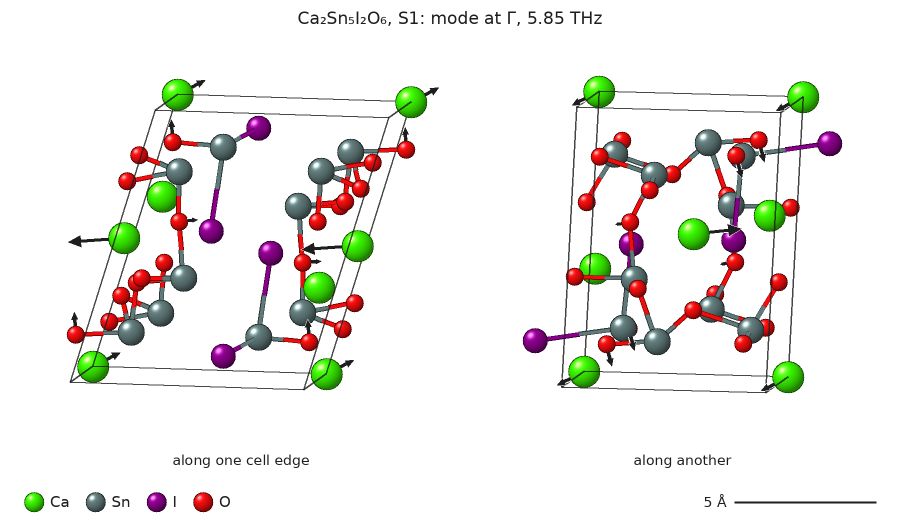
The mode at Γ in which Ca carries most of the motion, in S1: 5.85 THz (195 cm⁻¹). By kinetic energy it is 71% Ca, 12% Sn and 10% O. The arrows give the atoms' displacements, much enlarged and seen along two edges of the cell. Those under 15% of the largest are left out.

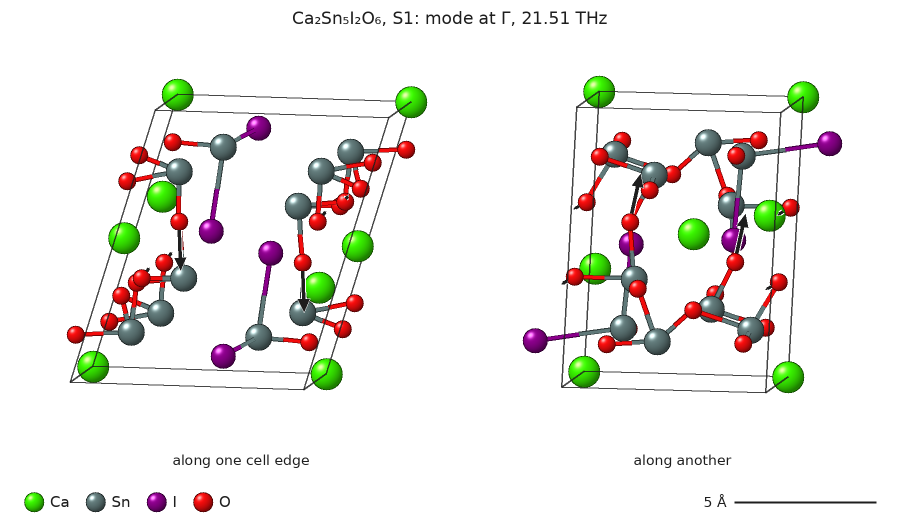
The highest mode at Γ, in S1: 21.51 THz (717 cm⁻¹). By kinetic energy it is 94% O. The arrows give the atoms' displacements, much enlarged and seen along two edges of the cell. Those under 15% of the largest are left out.

## S2, at +2.8 meV/atom

Harmonic phonons, in a supercell of 60 atoms: the mean frequency is 7.09 THz and the highest 21.48 THz.
This small supercell only interpolates most wave vectors, so imaginary modes in it are weak evidence of instability. They came out at q = (0, 0, 0.5), 0.42i THz; q = (0, 0.5, 0), 0.37i THz.
On the mesh, 0.1% of the modes came out below 0.3i THz. Imaginary modes count as real in what follows.
The zero-point energy is 44.0 meV/atom. The vibrational free energy is -11.1 meV/atom at 300 K and -305.6 at 900 K, with entropies of 3.90 and 7.00 k per atom.

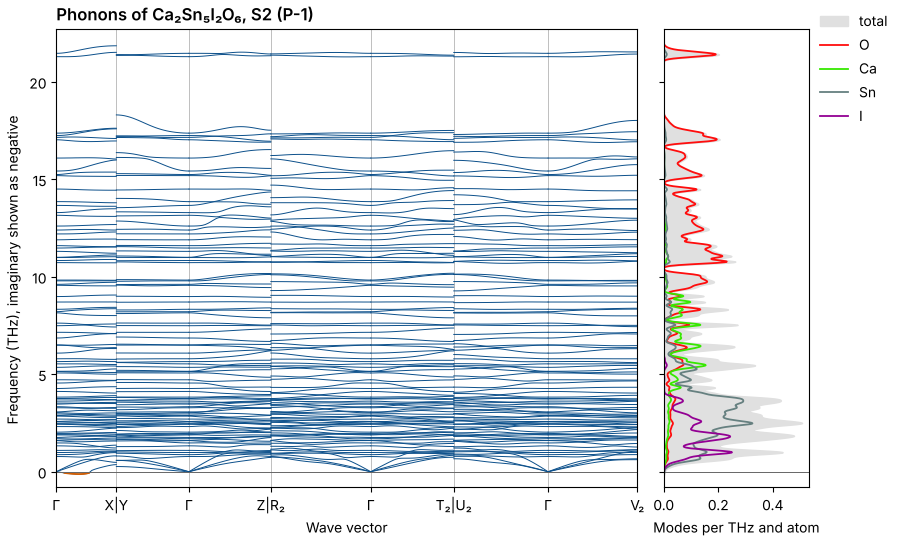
The phonon dispersion of S2, at +2.8 meV/atom, and its density of states by element, from finite displacements in a supercell of 480 atoms in the learned potential, with no splitting of longitudinal and transverse optical modes at Γ. A branch dips to 0.12i THz, but only where it is interpolated: at the wave vectors that the supercell holds, none is imaginary. The search's smaller supercell had given 0.42i THz at q = (0, 0, 0.5), which this one doesn't bear out. The top tenth of the frequency range, which ends near 21.8 THz, is 94% O by kinetic energy, and the lowest 15% of the modes are 47% I and 44% Sn.

## S3, at +5.4 meV/atom

Harmonic phonons, in a supercell of 60 atoms: the mean frequency is 7.08 THz and the highest 21.35 THz.
This small supercell only interpolates most wave vectors, so imaginary modes in it are weak evidence of instability. They came out at q = (0, 0.5, 0), 0.71i THz; q = (0.5, 0, 0.5), 0.48i THz; q = (0.5, 0.5, 0), 0.36i THz; q = (0, 0.5, 0.5), 0.34i THz.
On the mesh, 0.6% of the modes came out below 0.3i THz. Imaginary modes count as real in what follows.
The zero-point energy is 44.0 meV/atom. The vibrational free energy is -11.6 meV/atom at 300 K and -306.9 at 900 K, with entropies of 3.91 and 7.01 k per atom.

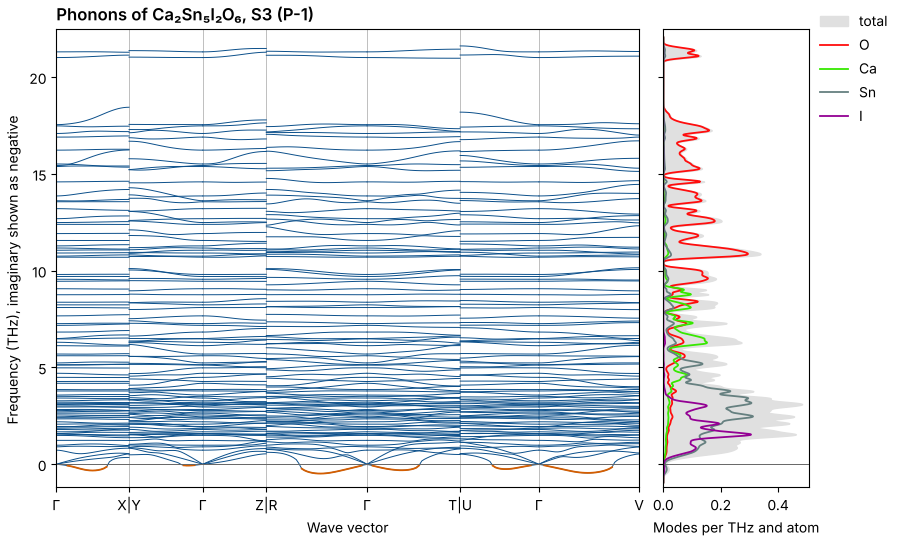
The phonon dispersion of S3, at +5.4 meV/atom, and its density of states by element, from finite displacements in a supercell of 240 atoms in the learned potential, with no splitting of longitudinal and transverse optical modes at Γ. A branch dips to 0.48i THz, but only where it is interpolated: at the wave vectors that the supercell holds, none is imaginary. The search's smaller supercell had given 0.71i THz at q = (0, 0.5, 0), which this one doesn't bear out. The top tenth of the frequency range, which ends near 21.6 THz, is 94% O by kinetic energy, and the lowest 15% of the modes are 48% I and 44% Sn.
